# Thermal conductivity of the lattice: CsAlSnAs2, polymorph F1

The DFT runs are in VASP (r²SCAN+rVV10).

The nominal charges in CsAlSnAs2 are Cs +1, Al +3, Sn +2 and As -3.

The phonons here are calculated in the learned interatomic potential that was used for the structure search.

Phonons carry heat in two ways. Each mode travels as a particle until it is scattered, which gives κ = Σ c·v·v·τ/V from its heat capacity c, group velocity v and lifetime τ. Where branches lie closer together than their widths, heat also passes between them like a wave. That second part, the coherence, comes from the terms of the Green–Kubo formula that join two different branches at one wave vector, each weighted by a Lorentzian of their difference in frequency with the sum of their widths. It is negligible in simple crystals, but its share grows with temperature, and it can dominate in large or soft cells. Both need the modes' widths, and so the cubic part of the energy.

Polymorph F1 is an ensemble of orderings. The values are for ordering F1-1 (C2/m, 20 atoms) and ordering F1-3 (P1, 40 atoms), which stand for 84% and 16% of its weight at 300 K, each for itself and for any uncalculated orderings that are assigned to it. Its values are their averages with those weights, scaled to add up to one, at every temperature, and a spread is their weighted standard deviation. Each is a periodic ordering, so disorder within a crystal isn't included.

## Ordering F1-1

The structure (20 atoms in the primitive cell) is at rest in the potential, and its harmonic constants come from a supercell of 1100 atoms.

### How anharmonic it is

Six supercells were drawn at each temperature from the harmonic phonons' own distribution of displacements, with zero-point motion and without modes under 0.3 THz. The measure is the rms of the force that the harmonic constants miss, over the rms of the whole force. The test's supercell is smaller than the phonons', and has harmonic constants of its own. Perturbation theory is taken here to be rough where that passes 0.4.

| T (K) | All atoms | Al | As | Sn | Cs |
| --- | --- | --- | --- | --- | --- |
| 100 | 0.130 | 0.134 | 0.134 | 0.113 | 0.156 |
| 300 | 0.188 | 0.193 | 0.189 | 0.167 | 0.244 |
| 600 | 0.280 | 0.258 | 0.282 | 0.246 | 0.408 |

### Third-order force constants

Each atom of the primitive cell was moved by ±0.03 Å along each axis, together with each atom within 6.77 Å of it, in a supercell of 140 atoms. That took 30,312 supercells. From the force F on a third atom, Φ = −[F(+,+) − F(+,−) − F(−,+) + F(−,−)]/(4h²), where h is the step. The constants were kept for the 17,204 ordered sets of three atoms, the first in the primitive cell, that all lie within that range of one another. They should not depend on the order of the three, and averaging over the orders changed them by 1.23%. They should also sum to zero over any one atom, since moving the whole crystal costs nothing. The cut-off breaks that rule slightly, and restoring it changed them by 0.88%.

### Widths

A mode decays into two others, or merges with one, at a rate given by the golden rule, and its width is that rate over 2π. The sum runs over a mesh of 336 wave vectors, of which 105 are distinct, with tetrahedra for the conservation of energy. Natural isotopes add a width that doesn't depend on temperature. Widths here are full widths in THz, and a lifetime is τ = 1/(2π × width). These are the optical modes at Γ. The rule fails for a mode that is wider than its frequency, and overstates the isotopes' width in a flat branch. No separate long-range electric term is added to the phonons, so the splitting of longitudinal from transverse optical modes is missing at Γ and rough near it.

| Mode | THz | Width at 100 K | 300 K | 600 K | From isotopes | Lifetime at 300 K (ps) |
| --- | --- | --- | --- | --- | --- | --- |
| 4 | 0.96 | 0.0140 | 0.0437 | 0.0878 | 0.0000 | 3.64 |
| 5 | 0.98 | 0.0069 | 0.0218 | 0.0439 | 0.0000 | 7.29 |
| 6 | 1.11 | 0.0121 | 0.0383 | 0.0769 | 0.0000 | 4.16 |
| 7 | 1.15 | 0.0074 | 0.0233 | 0.0469 | 0.0000 | 6.82 |
| 8 | 1.18 | 0.0089 | 0.0287 | 0.0579 | 0.0000 | 5.54 |
| 9 | 1.30 | 0.0095 | 0.0301 | 0.0606 | 0.0000 | 5.28 |
| 10 | 1.33 | 0.0059 | 0.0194 | 0.0393 | 0.0001 | 8.17 |
| 11 | 1.42 | 0.0043 | 0.0136 | 0.0274 | 0.0001 | 11.6 |
| 12 | 1.59 | 0.0105 | 0.0331 | 0.0666 | 0.0000 | 4.80 |
| 13 | 1.66 | 0.0071 | 0.0238 | 0.0482 | 0.0001 | 6.66 |
| 14 | 1.69 | 0.0058 | 0.0186 | 0.0375 | 0.0000 | 8.53 |
| 15 | 1.80 | 0.0224 | 0.0677 | 0.1356 | 0.0001 | 2.35 |
| 16 | 1.80 | 0.0294 | 0.0882 | 0.1765 | 0.0001 | 1.80 |
| 17 | 1.82 | 0.0078 | 0.0257 | 0.0518 | 0.0002 | 6.16 |
| 18 | 1.85 | 0.0043 | 0.0141 | 0.0285 | 0.0003 | 11.1 |
| 19 | 1.99 | 0.0230 | 0.0696 | 0.1393 | 0.0007 | 2.27 |
| 20 | 2.15 | 0.0197 | 0.0599 | 0.1200 | 0.0005 | 2.64 |
| 21 | 2.18 | 0.0159 | 0.0518 | 0.1044 | 0.0003 | 3.06 |
| 22 | 2.56 | 0.0145 | 0.0493 | 0.1004 | 0.0004 | 3.20 |
| 23 | 2.62 | 0.0147 | 0.0466 | 0.0938 | 0.0022 | 3.26 |
| 24 | 2.64 | 0.0130 | 0.0431 | 0.0875 | 0.0002 | 3.68 |
| 25 | 2.65 | 0.0076 | 0.0258 | 0.0522 | 0.0001 | 6.16 |
| 26 | 2.81 | 0.0209 | 0.0652 | 0.1311 | 0.0005 | 2.42 |
| 27 | 2.87 | 0.0145 | 0.0442 | 0.0886 | 0.0003 | 3.58 |
| 28 | 2.93 | 0.0099 | 0.0324 | 0.0655 | 0.0000 | 4.90 |
| 29 | 3.05 | 0.0237 | 0.0722 | 0.1449 | 0.0000 | 2.20 |
| 30 | 3.54 | 0.0115 | 0.0426 | 0.0879 | 0.0000 | 3.73 |
| 31 | 3.66 | 0.0139 | 0.0442 | 0.0891 | 0.0006 | 3.56 |
| 32 | 3.77 | 0.0168 | 0.0519 | 0.1044 | 0.0000 | 3.06 |
| 33 | 4.13 | 0.0128 | 0.0391 | 0.0784 | 0.0004 | 4.03 |
| 34 | 4.44 | 0.0188 | 0.0584 | 0.1176 | 0.0000 | 2.72 |
| 35 | 4.81 | 0.0246 | 0.0714 | 0.1426 | 0.0000 | 2.23 |
| 36 | 5.39 | 0.0174 | 0.0610 | 0.1250 | 0.0001 | 2.60 |
| 37 | 5.58 | 0.0112 | 0.0336 | 0.0675 | 0.0003 | 4.69 |
| 38 | 5.68 | 0.0093 | 0.0258 | 0.0512 | 0.0212 | 3.39 |
| 39 | 5.69 | 0.0087 | 0.0241 | 0.0478 | 0.0092 | 4.78 |
| 40 | 5.78 | 0.0222 | 0.0651 | 0.1304 | 0.0023 | 2.36 |
| 41 | 5.82 | 0.0091 | 0.0258 | 0.0515 | 0.0004 | 6.06 |
| 42 | 5.82 | 0.0070 | 0.0202 | 0.0404 | 0.0062 | 6.02 |
| 43 | 5.83 | 0.0057 | 0.0170 | 0.0342 | 0.0103 | 5.82 |
| 44 | 5.93 | 0.0119 | 0.0342 | 0.0682 | 0.0008 | 4.56 |
| 45 | 6.30 | 0.0100 | 0.0273 | 0.0541 | 0.0014 | 5.54 |
| 46 | 6.35 | 0.0067 | 0.0196 | 0.0393 | 0.0113 | 5.14 |
| 47 | 6.54 | 0.0154 | 0.0516 | 0.1050 | 0.0028 | 2.93 |
| 48 | 6.66 | 0.0149 | 0.0417 | 0.0830 | 0.0022 | 3.63 |
| 49 | 8.45 | 0.0555 | 0.1471 | 0.2910 | 0.0000 | 1.08 |
| 50 | 9.01 | 0.0308 | 0.0807 | 0.1593 | 0.0000 | 1.97 |
| 51 | 9.03 | 0.0231 | 0.0764 | 0.1550 | 0.0018 | 2.03 |
| 52 | 9.38 | 0.0288 | 0.0718 | 0.1407 | 0.0000 | 2.22 |
| 53 | 9.91 | 0.0071 | 0.0169 | 0.0328 | 0.0000 | 9.44 |
| 54 | 9.92 | 0.0106 | 0.0272 | 0.0535 | 0.0025 | 5.36 |
| 55 | 9.93 | 0.0282 | 0.0639 | 0.1236 | 0.0000 | 2.49 |
| 56 | 10.04 | 0.0118 | 0.0282 | 0.0549 | 0.0003 | 5.59 |
| 57 | 10.47 | 0.0367 | 0.0903 | 0.1761 | 0.0003 | 1.76 |
| 58 | 10.83 | 0.0409 | 0.0978 | 0.1900 | 0.0000 | 1.63 |
| 59 | 10.86 | 0.0161 | 0.0408 | 0.0800 | 0.0000 | 3.90 |
| 60 | 11.12 | 0.0146 | 0.0356 | 0.0694 | 0.0000 | 4.47 |

Over the whole mesh at 300 K, with the branches numbered by frequency and the means weighted by heat capacity:

| Branch | Mean THz | Heat capacity (kJ/(m³ K)) | Mean speed (km/s) | Mean width (THz) | Particle conductivity (mW/(m K)) |
| --- | --- | --- | --- | --- | --- |
| 1 | 0.83 | 23.0 | 0.596 | 0.0493 | 99.4 |
| 2 | 0.92 | 23.0 | 0.599 | 0.0444 | 135.9 |
| 3 | 1.14 | 22.9 | 0.627 | 0.0198 | 122.8 |
| 4 | 1.24 | 23.0 | 0.504 | 0.0186 | 31.4 |
| 5 | 1.32 | 23.0 | 0.564 | 0.0191 | 28.9 |
| 6 | 1.41 | 23.0 | 0.562 | 0.0183 | 30.3 |
| 7 | 1.46 | 23.0 | 0.587 | 0.0201 | 34.5 |
| 8 | 1.52 | 23.0 | 0.508 | 0.0229 | 23.0 |
| 9 | 1.59 | 23.0 | 0.539 | 0.0225 | 22.3 |
| 10 | 1.65 | 22.9 | 0.515 | 0.0220 | 20.2 |
| 11 | 1.71 | 22.9 | 0.527 | 0.0300 | 21.4 |
| 12 | 1.78 | 22.9 | 0.579 | 0.0309 | 21.7 |
| 13 | 1.86 | 22.9 | 0.508 | 0.0334 | 15.5 |
| 14 | 1.92 | 22.9 | 0.529 | 0.0395 | 13.7 |
| 15 | 2.01 | 22.9 | 0.522 | 0.0473 | 11.8 |
| 16 | 2.11 | 22.9 | 0.608 | 0.0465 | 20.8 |
| 17 | 2.17 | 22.8 | 0.570 | 0.0556 | 14.9 |
| 18 | 2.23 | 22.8 | 0.550 | 0.0525 | 12.8 |
| 19 | 2.31 | 22.8 | 0.585 | 0.0398 | 17.0 |
| 20 | 2.40 | 22.8 | 0.567 | 0.0339 | 20.4 |
| 21 | 2.49 | 22.8 | 0.619 | 0.0392 | 19.1 |
| 22 | 2.60 | 22.8 | 0.637 | 0.0438 | 19.2 |
| 23 | 2.74 | 22.7 | 0.518 | 0.0452 | 9.2 |
| 24 | 2.86 | 22.7 | 0.606 | 0.0494 | 14.0 |
| 25 | 2.96 | 22.7 | 0.334 | 0.0458 | 4.3 |
| 26 | 3.09 | 22.6 | 0.408 | 0.0474 | 12.1 |
| 27 | 3.23 | 22.6 | 0.421 | 0.0440 | 9.5 |
| 28 | 3.37 | 22.5 | 0.665 | 0.0383 | 34.7 |
| 29 | 3.61 | 22.4 | 0.689 | 0.0497 | 27.5 |
| 30 | 3.76 | 22.4 | 0.540 | 0.0479 | 16.2 |
| 31 | 3.87 | 22.4 | 0.550 | 0.0585 | 19.2 |
| 32 | 4.00 | 22.3 | 0.325 | 0.0484 | 5.1 |
| 33 | 4.56 | 22.1 | 0.862 | 0.0657 | 18.2 |
| 34 | 4.78 | 22.0 | 0.670 | 0.0639 | 19.6 |
| 35 | 4.97 | 21.9 | 0.516 | 0.0727 | 8.7 |
| 36 | 5.29 | 21.8 | 0.387 | 0.0589 | 3.7 |
| 37 | 5.46 | 21.7 | 0.479 | 0.0432 | 7.0 |
| 38 | 5.64 | 21.6 | 0.138 | 0.0317 | 1.2 |
| 39 | 5.69 | 21.6 | 0.124 | 0.0451 | 0.5 |
| 40 | 5.73 | 21.5 | 0.160 | 0.0329 | 1.2 |
| 41 | 5.81 | 21.5 | 0.198 | 0.0262 | 2.8 |
| 42 | 5.84 | 21.5 | 0.220 | 0.0281 | 2.7 |
| 43 | 5.93 | 21.4 | 0.172 | 0.0328 | 1.5 |
| 44 | 5.99 | 21.4 | 0.244 | 0.0313 | 4.8 |
| 45 | 6.16 | 21.3 | 0.169 | 0.0383 | 1.8 |
| 46 | 6.19 | 21.3 | 0.240 | 0.0355 | 4.5 |
| 47 | 6.39 | 21.2 | 0.266 | 0.0479 | 2.7 |
| 48 | 6.44 | 21.1 | 0.357 | 0.0478 | 5.5 |
| 49 | 8.20 | 20.0 | 0.469 | 0.1154 | 2.5 |
| 50 | 8.68 | 19.7 | 0.652 | 0.0686 | 7.7 |
| 51 | 9.11 | 19.4 | 0.390 | 0.0706 | 2.8 |
| 52 | 9.24 | 19.3 | 0.283 | 0.0665 | 1.7 |
| 53 | 9.89 | 18.8 | 0.136 | 0.0390 | 0.6 |
| 54 | 9.94 | 18.8 | 0.152 | 0.0520 | 0.6 |
| 55 | 10.06 | 18.7 | 0.310 | 0.0237 | 5.8 |
| 56 | 10.15 | 18.6 | 0.427 | 0.0155 | 16.7 |
| 57 | 10.41 | 18.4 | 0.137 | 0.0412 | 1.0 |
| 58 | 10.52 | 18.3 | 0.433 | 0.0329 | 12.7 |
| 59 | 10.70 | 18.2 | 0.523 | 0.1037 | 7.0 |
| 60 | 10.83 | 18.1 | 0.527 | 0.0902 | 9.1 |

The heat capacity comes to 1.30 MJ/(m³ K), and the last column to 1.06 W/(m K). The mean mode moves at 0.46 km/s and has a width of 0.044 THz, against a mean spacing between branches of 11.23/60 = 0.19 THz. Weighted by the particle conductivity, the median speed is 1.25 km/s, the median lifetime 8.4 ps and the median mean free path 8.2 nm.

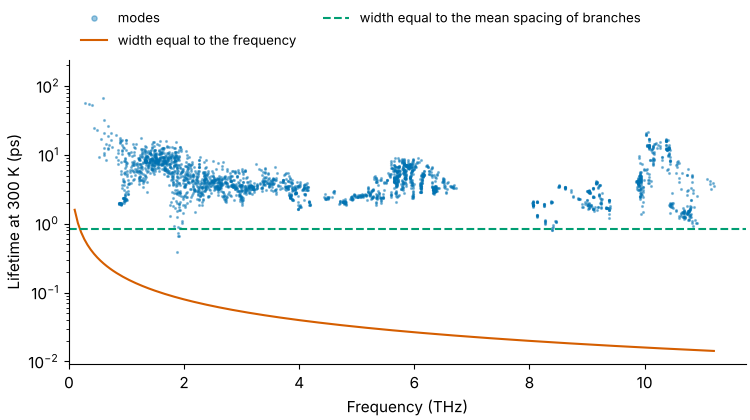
The lifetimes at 300 K of 2,500 modes of ordering F1-1, picked at random from the mesh's distinct wave vectors. Modes below the dashed line overlap their neighbours, as do some above it where branches crowd. Below the solid line a mode would hardly oscillate, and none of those drawn lies there.

### The conductivity

Conductivities are in W/(m K). x, y and z are the Cartesian axes in which the conventional cell's unit vectors are a = (1.000, 0.000, 0.000), b = (0.000, 1.000, 0.000), c = (−0.373, 0.000, 0.928).

| T (K) | xx | yy | zz | yz | xz | xy | Mean as particles | Mean between branches | Mean in total | Width ÷ frequency, capped at 100%, mean by heat capacity |
| --- | --- | --- | --- | --- | --- | --- | --- | --- | --- | --- |
| 50 | 2.973 | 9.957 | 3.586 | 0.000 | −0.320 | 0.000 | 5.477 | 0.028 | 5.505 | 0.3% |
| 100 | 1.407 | 5.792 | 1.760 | 0.000 | −0.173 | 0.000 | 2.931 | 0.055 | 2.986 | 0.5% |
| 150 | 0.950 | 4.158 | 1.205 | 0.000 | −0.122 | 0.000 | 2.032 | 0.072 | 2.104 | 0.7% |
| 200 | 0.731 | 3.263 | 0.935 | 0.000 | −0.096 | 0.000 | 1.559 | 0.084 | 1.643 | 0.9% |
| 300 | 0.518 | 2.300 | 0.673 | 0.000 | −0.070 | 0.000 | 1.063 | 0.100 | 1.164 | 1.3% |
| 400 | 0.414 | 1.791 | 0.546 | 0.000 | −0.057 | 0.000 | 0.805 | 0.112 | 0.917 | 1.8% |
| 500 | 0.353 | 1.479 | 0.472 | 0.000 | −0.049 | 0.000 | 0.648 | 0.120 | 0.768 | 2.2% |
| 600 | 0.314 | 1.268 | 0.424 | 0.000 | −0.044 | 0.000 | 0.542 | 0.127 | 0.669 | 2.6% |
| 750 | 0.276 | 1.056 | 0.378 | 0.000 | −0.040 | 0.000 | 0.435 | 0.135 | 0.570 | 3.3% |
| 900 | 0.252 | 0.914 | 0.348 | 0.000 | −0.037 | 0.000 | 0.363 | 0.142 | 0.505 | 3.9% |

At 300 K the principal values are 0.491, 0.700 and 2.30, and the terms between branches give 9% of the mean. From 300 to 600 K the mean goes as T to the power −0.80, where particles with a classical heat capacity would give −1. The value at 50 K hangs on few modes, and is the least sure.

With the heat capacity C, the mean conductivity gives the diffusivity κ/C, which sets how fast a change of temperature spreads, and the effusivity √(κC), which sets how much heat a surface takes up.

| T (K) | κ (W/(m K)) | C (MJ/(m³ K)) | Diffusivity (mm²/s) | Effusivity (W √s/(m² K)) |
| --- | --- | --- | --- | --- |
| 100 | 2.99 | 0.927 | 3.22 | 1660 |
| 300 | 1.16 | 1.30 | 0.895 | 1230 |
| 600 | 0.669 | 1.36 | 0.491 | 950 |

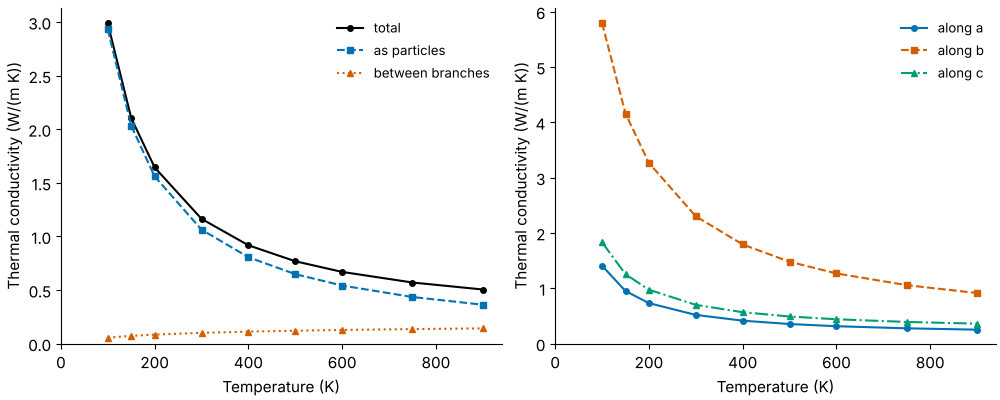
The lattice's thermal conductivity of ordering F1-1, from the first run (on a mesh, with Lorentzian lines), as the mean over directions with its two parts (left), and in total along the conventional cell's axes (right).

### Which phonons carry it

| Frequency (THz) | Particle conductivity at 300 K (mW/(m K)) |
| --- | --- |
| 0.00 to 0.56 | 107.5 |
| 0.56 to 1.12 | 270.9 |
| 1.12 to 1.69 | 186.2 |
| 1.69 to 2.25 | 124.8 |
| 2.25 to 2.81 | 82.3 |
| 2.81 to 3.37 | 70.1 |
| 3.37 to 3.93 | 61.9 |
| 3.93 to 4.49 | 16.0 |
| 4.49 to 5.06 | 31.9 |
| 5.06 to 5.62 | 14.5 |
| 5.62 to 6.18 | 15.4 |
| 6.18 to 6.74 | 13.6 |
| 6.74 to 7.30 | 0.0 |
| 7.30 to 7.86 | 0.0 |
| 7.86 to 8.43 | 3.7 |
| 8.43 to 8.99 | 5.8 |
| 8.99 to 9.55 | 5.2 |
| 9.55 to 10.11 | 6.8 |
| 10.11 to 10.67 | 33.7 |
| 10.67 to 11.23 | 13.0 |

| Mean free path up to (nm) | Share of the particle conductivity |
| --- | --- |
| 0.48 | 0.3% |
| 0.96 | 1.6% |
| 1.9 | 7.0% |
| 3.9 | 19.5% |
| 7.7 | 45.5% |
| 15 | 68.8% |
| 31 | 76.3% |
| 62 | 84.4% |
| 124 | 93.7% |

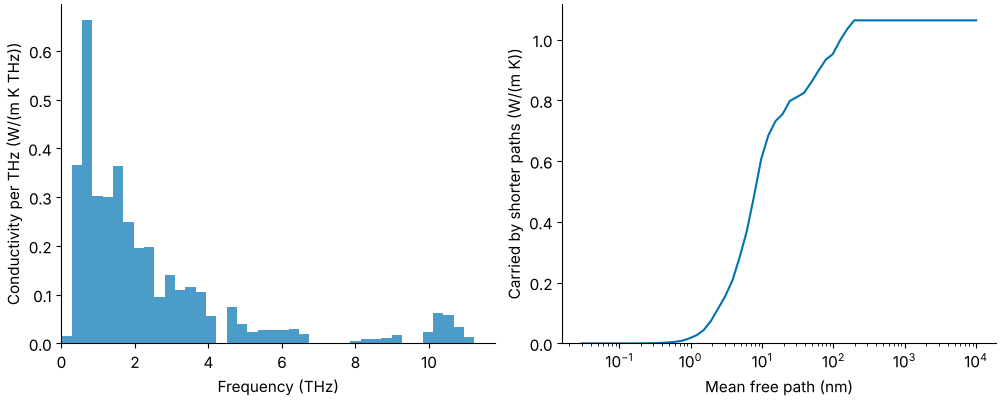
Which phonons of ordering F1-1 carry the particle part of the conductivity at 300 K, by frequency (left) and accumulated over mean free path (right). Half of it comes from under 1.6 THz, and half from paths shorter than 8.2 nm.

Walls a distance L apart add a rate of about v/L to each mode. This is the mean conductivity with them, taking the terms between branches as unchanged, beside that of an isotopically pure crystal.

| T (K) | Large crystal | L = 10 nm | L = 30 nm | L = 100 nm | L = 1,000 nm | No isotopes |
| --- | --- | --- | --- | --- | --- | --- |
| 100 | 2.99 | 0.822 | 1.38 | 2.00 | 2.76 | 3.04 |
| 300 | 1.16 | 0.626 | 0.829 | 0.994 | 1.14 | 1.17 |
| 600 | 0.669 | 0.465 | 0.553 | 0.617 | 0.662 | 0.671 |

### Convergence

At 300 K, as means over directions in W/(m K):

| Run | Wave vectors | Range of the constants (Å) | As particles | Between branches | Total |
| --- | --- | --- | --- | --- | --- |
| Main | 336 | 6.77 | 1.063 | 0.100 | 1.164 |
| Coarser mesh | 132 | 6.77 | 0.995 | 0.100 | 1.095 |
| Coarser mesh and shorter range | 132 | 5.53 | 1.153 | 0.097 | 1.250 |

The bar below also uses the test against r²SCAN+rVV10 that was made for the thermal expansion, in which the potential's harmonic forces were 1.00 times DFT's, and its anharmonic ones 1.01 times.

The runs' differences give an error bar on the mean at 300 K. Where the finer mesh gives more, what a mesh misses is taken to go as its spacing. The particle part goes as the harmonic constants to the power 3.5, over the square of the cubic ones, and the coherence roughly as the root of the harmonic ones. Scaling each set to match DFT's forces gives the last two rows.

| Source | Arithmetic | Change (W/(m K)) |
| --- | --- | --- |
| Mesh, carried on to an endless one | (1.164 − 1.095)/(∛(336/132) − 1) | 0.189 |
| Range of the constants | 1.250 − 1.095 | 0.155 |
| The potential against DFT, in the particle part | 1.063 × (1.01²/1.00^3.5 − 1) | 0.021 |
| The potential against DFT, in the coherence | 0.100 × (1/√1.00 − 1) | 0.000 |

The root of the sum of their squares is 0.245 W/(m K).

A finite mesh misses the longest sound waves, and relaxation times treat collisions that keep the crystal momentum as if they resisted the flow. Both tend to make the value too low, and leaving out four-phonon scattering and defects makes it too high.

## Ordering F1-3

The structure (40 atoms in the primitive cell) is at rest in the potential, and its harmonic constants come from a supercell of 1320 atoms.

### How anharmonic it is

Six supercells were drawn at each temperature from the harmonic phonons' own distribution of displacements, with zero-point motion and without modes under 0.3 THz. The measure is the rms of the force that the harmonic constants miss, over the rms of the whole force. The test's supercell is smaller than the phonons', and has harmonic constants of its own. Perturbation theory is taken here to be rough where that passes 0.4.

| T (K) | All atoms | Al | As | Sn | Cs |
| --- | --- | --- | --- | --- | --- |
| 100 | 0.133 | 0.126 | 0.141 | 0.128 | 0.141 |
| 300 | 0.202 | 0.192 | 0.207 | 0.194 | 0.245 |
| 600 | 0.282 | 0.301 | 0.271 | 0.250 | 0.374 |

### Third-order force constants

Each atom of the primitive cell was moved by ±0.03 Å along each axis, together with each atom within 6.77 Å of it, in a supercell of 160 atoms. That took 60,480 supercells. From the force F on a third atom, Φ = −[F(+,+) − F(+,−) − F(−,+) + F(−,−)]/(4h²), where h is the step. The constants were kept for the 33,862 ordered sets of three atoms, the first in the primitive cell, that all lie within that range of one another. They should not depend on the order of the three, and averaging over the orders changed them by 1.04%. They should also sum to zero over any one atom, since moving the whole crystal costs nothing. The cut-off breaks that rule slightly, and restoring it changed them by 0.85%.

### Widths

A mode decays into two others, or merges with one, at a rate given by the golden rule, and its width is that rate over 2π. The sum runs over a mesh of 126 wave vectors, of which 64 are distinct, with tetrahedra for the conservation of energy. Natural isotopes add a width that doesn't depend on temperature. Widths here are full widths in THz, and a lifetime is τ = 1/(2π × width). These are the optical modes at Γ. The rule fails for a mode that is wider than its frequency, and overstates the isotopes' width in a flat branch. No separate long-range electric term is added to the phonons, so the splitting of longitudinal from transverse optical modes is missing at Γ and rough near it.

| Mode | THz | Width at 100 K | 300 K | 600 K | From isotopes | Lifetime at 300 K (ps) |
| --- | --- | --- | --- | --- | --- | --- |
| 4 | 0.87 | 0.0219 | 0.0682 | 0.1370 | 0.0000 | 2.33 |
| 5 | 0.95 | 0.0105 | 0.0328 | 0.0659 | 0.0000 | 4.85 |
| 6 | 0.97 | 0.0094 | 0.0297 | 0.0597 | 0.0000 | 5.36 |
| 7 | 1.00 | 0.0091 | 0.0287 | 0.0578 | 0.0000 | 5.54 |
| 8 | 1.11 | 0.0090 | 0.0286 | 0.0576 | 0.0000 | 5.56 |
| 9 | 1.15 | 0.0059 | 0.0187 | 0.0376 | 0.0000 | 8.51 |
| 10 | 1.19 | 0.0087 | 0.0282 | 0.0568 | 0.0000 | 5.64 |
| 11 | 1.28 | 0.0082 | 0.0260 | 0.0524 | 0.0000 | 6.11 |
| 12 | 1.32 | 0.0069 | 0.0220 | 0.0443 | 0.0000 | 7.23 |
| 13 | 1.34 | 0.0054 | 0.0181 | 0.0368 | 0.0001 | 8.73 |
| 14 | 1.41 | 0.0069 | 0.0222 | 0.0449 | 0.0000 | 7.15 |
| 15 | 1.43 | 0.0037 | 0.0120 | 0.0243 | 0.0001 | 13.1 |
| 16 | 1.47 | 0.0042 | 0.0139 | 0.0280 | 0.0001 | 11.4 |
| 17 | 1.59 | 0.0034 | 0.0111 | 0.0224 | 0.0002 | 14.2 |
| 18 | 1.60 | 0.0094 | 0.0290 | 0.0583 | 0.0000 | 5.48 |
| 19 | 1.67 | 0.0065 | 0.0207 | 0.0417 | 0.0001 | 7.67 |
| 20 | 1.67 | 0.0071 | 0.0232 | 0.0468 | 0.0001 | 6.84 |
| 21 | 1.68 | 0.0073 | 0.0241 | 0.0488 | 0.0001 | 6.56 |
| 22 | 1.71 | 0.0102 | 0.0325 | 0.0655 | 0.0000 | 4.89 |
| 23 | 1.76 | 0.0095 | 0.0301 | 0.0605 | 0.0001 | 5.28 |
| 24 | 1.80 | 0.0113 | 0.0349 | 0.0699 | 0.0001 | 4.55 |
| 25 | 1.83 | 0.0066 | 0.0216 | 0.0436 | 0.0004 | 7.24 |
| 26 | 1.83 | 0.0055 | 0.0174 | 0.0350 | 0.0001 | 9.08 |
| 27 | 1.88 | 0.0074 | 0.0229 | 0.0459 | 0.0001 | 6.94 |
| 28 | 1.90 | 0.0062 | 0.0200 | 0.0403 | 0.0002 | 7.86 |
| 29 | 1.95 | 0.0153 | 0.0462 | 0.0926 | 0.0000 | 3.44 |
| 30 | 2.00 | 0.0128 | 0.0392 | 0.0785 | 0.0007 | 4.00 |
| 31 | 2.02 | 0.0147 | 0.0448 | 0.0898 | 0.0003 | 3.53 |
| 32 | 2.07 | 0.0066 | 0.0212 | 0.0428 | 0.0003 | 7.40 |
| 33 | 2.13 | 0.0080 | 0.0254 | 0.0512 | 0.0008 | 6.07 |
| 34 | 2.17 | 0.0171 | 0.0526 | 0.1055 | 0.0005 | 3.00 |
| 35 | 2.18 | 0.0147 | 0.0471 | 0.0949 | 0.0004 | 3.35 |
| 36 | 2.24 | 0.0091 | 0.0292 | 0.0587 | 0.0005 | 5.37 |
| 37 | 2.30 | 0.0120 | 0.0370 | 0.0743 | 0.0010 | 4.19 |
| 38 | 2.37 | 0.0116 | 0.0371 | 0.0749 | 0.0007 | 4.20 |
| 39 | 2.42 | 0.0112 | 0.0354 | 0.0713 | 0.0007 | 4.41 |
| 40 | 2.44 | 0.0134 | 0.0433 | 0.0875 | 0.0005 | 3.63 |
| 41 | 2.51 | 0.0142 | 0.0442 | 0.0888 | 0.0007 | 3.54 |
| 42 | 2.52 | 0.0152 | 0.0495 | 0.1003 | 0.0007 | 3.17 |
| 43 | 2.59 | 0.0141 | 0.0455 | 0.0919 | 0.0006 | 3.45 |
| 44 | 2.62 | 0.0158 | 0.0496 | 0.0998 | 0.0006 | 3.17 |
| 45 | 2.65 | 0.0146 | 0.0460 | 0.0927 | 0.0004 | 3.43 |
| 46 | 2.71 | 0.0139 | 0.0432 | 0.0867 | 0.0007 | 3.63 |
| 47 | 2.76 | 0.0116 | 0.0367 | 0.0739 | 0.0001 | 4.32 |
| 48 | 2.86 | 0.0129 | 0.0399 | 0.0801 | 0.0003 | 3.96 |
| 49 | 2.92 | 0.0094 | 0.0299 | 0.0603 | 0.0004 | 5.26 |
| 50 | 2.96 | 0.0185 | 0.0589 | 0.1187 | 0.0003 | 2.69 |
| 51 | 3.02 | 0.0196 | 0.0593 | 0.1187 | 0.0003 | 2.67 |
| 52 | 3.06 | 0.0163 | 0.0505 | 0.1015 | 0.0001 | 3.14 |
| 53 | 3.15 | 0.0118 | 0.0382 | 0.0773 | 0.0002 | 4.14 |
| 54 | 3.16 | 0.0186 | 0.0598 | 0.1207 | 0.0001 | 2.66 |
| 55 | 3.23 | 0.0118 | 0.0369 | 0.0744 | 0.0002 | 4.29 |
| 56 | 3.27 | 0.0194 | 0.0611 | 0.1231 | 0.0002 | 2.60 |
| 57 | 3.41 | 0.0137 | 0.0429 | 0.0865 | 0.0001 | 3.70 |
| 58 | 3.54 | 0.0113 | 0.0402 | 0.0823 | 0.0000 | 3.96 |
| 59 | 3.66 | 0.0133 | 0.0422 | 0.0852 | 0.0006 | 3.71 |
| 60 | 3.76 | 0.0171 | 0.0522 | 0.1047 | 0.0001 | 3.05 |
| 61 | 3.88 | 0.0226 | 0.0712 | 0.1437 | 0.0004 | 2.22 |
| 62 | 3.89 | 0.0215 | 0.0683 | 0.1380 | 0.0014 | 2.28 |
| 63 | 3.98 | 0.0224 | 0.0686 | 0.1380 | 0.0003 | 2.31 |
| 64 | 4.13 | 0.0169 | 0.0547 | 0.1110 | 0.0006 | 2.87 |
| 65 | 4.14 | 0.0139 | 0.0436 | 0.0879 | 0.0002 | 3.63 |
| 66 | 4.41 | 0.0209 | 0.0635 | 0.1274 | 0.0001 | 2.51 |
| 67 | 4.85 | 0.0283 | 0.0841 | 0.1684 | 0.0000 | 1.89 |
| 68 | 4.99 | 0.0242 | 0.0765 | 0.1544 | 0.0001 | 2.08 |
| 69 | 5.06 | 0.0237 | 0.0753 | 0.1521 | 0.0004 | 2.10 |
| 70 | 5.32 | 0.0182 | 0.0613 | 0.1246 | 0.0000 | 2.60 |
| 71 | 5.33 | 0.0182 | 0.0622 | 0.1270 | 0.0000 | 2.56 |
| 72 | 5.39 | 0.0188 | 0.0647 | 0.1321 | 0.0001 | 2.46 |
| 73 | 5.50 | 0.0049 | 0.0149 | 0.0300 | 0.0220 | 4.31 |
| 74 | 5.61 | 0.0085 | 0.0245 | 0.0490 | 0.0028 | 5.82 |
| 75 | 5.62 | 0.0094 | 0.0295 | 0.0595 | 0.0034 | 4.83 |
| 76 | 5.67 | 0.0061 | 0.0178 | 0.0355 | 0.0098 | 5.77 |
| 77 | 5.67 | 0.0068 | 0.0202 | 0.0404 | 0.0078 | 5.69 |
| 78 | 5.69 | 0.0094 | 0.0287 | 0.0577 | 0.0006 | 5.43 |
| 79 | 5.71 | 0.0084 | 0.0241 | 0.0481 | 0.0107 | 4.58 |
| 80 | 5.73 | 0.0113 | 0.0351 | 0.0707 | 0.0029 | 4.19 |
| 81 | 5.75 | 0.0097 | 0.0284 | 0.0567 | 0.0086 | 4.30 |
| 82 | 5.77 | 0.0155 | 0.0457 | 0.0916 | 0.0007 | 3.42 |
| 83 | 5.84 | 0.0065 | 0.0191 | 0.0381 | 0.0043 | 6.82 |
| 84 | 5.84 | 0.0134 | 0.0404 | 0.0812 | 0.0041 | 3.58 |
| 85 | 5.89 | 0.0129 | 0.0396 | 0.0798 | 0.0035 | 3.69 |
| 86 | 5.97 | 0.0135 | 0.0444 | 0.0903 | 0.0186 | 2.53 |
| 87 | 6.07 | 0.0078 | 0.0225 | 0.0450 | 0.0055 | 5.67 |
| 88 | 6.09 | 0.0082 | 0.0243 | 0.0488 | 0.0078 | 4.95 |
| 89 | 6.19 | 0.0087 | 0.0265 | 0.0534 | 0.0062 | 4.86 |
| 90 | 6.20 | 0.0085 | 0.0258 | 0.0518 | 0.0038 | 5.39 |
| 91 | 6.28 | 0.0092 | 0.0254 | 0.0505 | 0.0072 | 4.88 |
| 92 | 6.38 | 0.0100 | 0.0289 | 0.0576 | 0.0067 | 4.48 |
| 93 | 6.42 | 0.0121 | 0.0343 | 0.0684 | 0.0105 | 3.55 |
| 94 | 6.48 | 0.0116 | 0.0341 | 0.0684 | 0.0046 | 4.11 |
| 95 | 6.57 | 0.0152 | 0.0424 | 0.0844 | 0.0034 | 3.47 |
| 96 | 6.71 | 0.0117 | 0.0326 | 0.0648 | 0.0021 | 4.59 |
| 97 | 8.23 | 0.0338 | 0.0931 | 0.1851 | 0.0000 | 1.71 |
| 98 | 8.24 | 0.0363 | 0.0996 | 0.1978 | 0.0000 | 1.60 |
| 99 | 8.43 | 0.0522 | 0.1426 | 0.2833 | 0.0000 | 1.12 |
| 100 | 8.98 | 0.0206 | 0.0598 | 0.1196 | 0.0003 | 2.65 |
| 101 | 9.01 | 0.0362 | 0.0956 | 0.1890 | 0.0000 | 1.66 |
| 102 | 9.01 | 0.0238 | 0.0781 | 0.1584 | 0.0011 | 2.01 |
| 103 | 9.06 | 0.0189 | 0.0614 | 0.1243 | 0.0012 | 2.54 |
| 104 | 9.19 | 0.0234 | 0.0607 | 0.1197 | 0.0001 | 2.62 |
| 105 | 9.39 | 0.0223 | 0.0570 | 0.1122 | 0.0000 | 2.79 |
| 106 | 9.73 | 0.0192 | 0.0484 | 0.0950 | 0.0004 | 3.26 |
| 107 | 9.75 | 0.0112 | 0.0278 | 0.0545 | 0.0000 | 5.71 |
| 108 | 9.80 | 0.0185 | 0.0446 | 0.0871 | 0.0001 | 3.56 |
| 109 | 9.82 | 0.0129 | 0.0329 | 0.0646 | 0.0003 | 4.80 |
| 110 | 10.00 | 0.0103 | 0.0257 | 0.0504 | 0.0025 | 5.65 |
| 111 | 10.08 | 0.0278 | 0.0627 | 0.1212 | 0.0000 | 2.54 |
| 112 | 10.15 | 0.0079 | 0.0194 | 0.0380 | 0.0001 | 8.14 |
| 113 | 10.40 | 0.0053 | 0.0129 | 0.0252 | 0.0003 | 12.1 |
| 114 | 10.46 | 0.0310 | 0.0765 | 0.1495 | 0.0003 | 2.07 |
| 115 | 10.76 | 0.0460 | 0.1092 | 0.2121 | 0.0002 | 1.46 |
| 116 | 10.78 | 0.0467 | 0.1103 | 0.2141 | 0.0001 | 1.44 |
| 117 | 10.81 | 0.0419 | 0.0996 | 0.1934 | 0.0002 | 1.60 |
| 118 | 10.85 | 0.0316 | 0.0752 | 0.1462 | 0.0003 | 2.11 |
| 119 | 10.86 | 0.0176 | 0.0437 | 0.0855 | 0.0002 | 3.62 |
| 120 | 11.12 | 0.0237 | 0.0549 | 0.1064 | 0.0000 | 2.90 |

Over the whole mesh at 300 K, with the branches numbered by frequency and the means weighted by heat capacity:

| Branch | Mean THz | Heat capacity (kJ/(m³ K)) | Mean speed (km/s) | Mean width (THz) | Particle conductivity (mW/(m K)) |
| --- | --- | --- | --- | --- | --- |
| 1 | 0.74 | 11.4 | 1.060 | 0.0217 | 103.5 |
| 2 | 0.82 | 11.4 | 0.846 | 0.0303 | 109.7 |
| 3 | 0.92 | 11.4 | 0.649 | 0.0355 | 72.7 |
| 4 | 0.97 | 11.5 | 0.405 | 0.0333 | 11.3 |
| 5 | 1.02 | 11.5 | 0.439 | 0.0279 | 7.4 |
| 6 | 1.09 | 11.5 | 0.622 | 0.0206 | 19.0 |
| 7 | 1.16 | 11.5 | 0.697 | 0.0208 | 19.4 |
| 8 | 1.21 | 11.5 | 0.610 | 0.0197 | 15.1 |
| 9 | 1.26 | 11.5 | 0.545 | 0.0204 | 19.2 |
| 10 | 1.31 | 11.5 | 0.494 | 0.0222 | 10.2 |
| 11 | 1.35 | 11.5 | 0.352 | 0.0203 | 7.0 |
| 12 | 1.39 | 11.5 | 0.553 | 0.0209 | 13.2 |
| 13 | 1.42 | 11.5 | 0.382 | 0.0191 | 6.3 |
| 14 | 1.46 | 11.5 | 0.408 | 0.0190 | 7.4 |
| 15 | 1.50 | 11.5 | 0.380 | 0.0181 | 6.8 |
| 16 | 1.54 | 11.5 | 0.392 | 0.0176 | 7.7 |
| 17 | 1.58 | 11.5 | 0.448 | 0.0183 | 8.8 |
| 18 | 1.62 | 11.5 | 0.375 | 0.0176 | 6.9 |
| 19 | 1.65 | 11.5 | 0.352 | 0.0209 | 5.1 |
| 20 | 1.68 | 11.5 | 0.376 | 0.0218 | 5.4 |
| 21 | 1.71 | 11.5 | 0.371 | 0.0237 | 4.9 |
| 22 | 1.74 | 11.5 | 0.356 | 0.0279 | 3.9 |
| 23 | 1.77 | 11.4 | 0.370 | 0.0346 | 3.5 |
| 24 | 1.80 | 11.4 | 0.325 | 0.0337 | 2.8 |
| 25 | 1.83 | 11.4 | 0.282 | 0.0320 | 2.0 |
| 26 | 1.86 | 11.4 | 0.294 | 0.0342 | 2.0 |
| 27 | 1.90 | 11.4 | 0.337 | 0.0337 | 2.9 |
| 28 | 1.94 | 11.4 | 0.414 | 0.0370 | 5.1 |
| 29 | 1.98 | 11.4 | 0.362 | 0.0408 | 3.2 |
| 30 | 2.03 | 11.4 | 0.366 | 0.0370 | 2.9 |
| 31 | 2.07 | 11.4 | 0.404 | 0.0344 | 4.5 |
| 32 | 2.12 | 11.4 | 0.406 | 0.0306 | 4.4 |
| 33 | 2.17 | 11.4 | 0.299 | 0.0358 | 1.9 |
| 34 | 2.20 | 11.4 | 0.385 | 0.0408 | 3.1 |
| 35 | 2.25 | 11.4 | 0.314 | 0.0429 | 1.8 |
| 36 | 2.29 | 11.4 | 0.355 | 0.0394 | 3.7 |
| 37 | 2.34 | 11.4 | 0.426 | 0.0357 | 4.6 |
| 38 | 2.38 | 11.4 | 0.387 | 0.0368 | 3.8 |
| 39 | 2.42 | 11.4 | 0.294 | 0.0365 | 2.3 |
| 40 | 2.47 | 11.4 | 0.290 | 0.0406 | 1.7 |
| 41 | 2.50 | 11.4 | 0.269 | 0.0421 | 1.3 |
| 42 | 2.55 | 11.4 | 0.269 | 0.0422 | 1.3 |
| 43 | 2.59 | 11.4 | 0.249 | 0.0433 | 1.1 |
| 44 | 2.64 | 11.4 | 0.366 | 0.0467 | 2.4 |
| 45 | 2.68 | 11.3 | 0.576 | 0.0470 | 6.9 |
| 46 | 2.76 | 11.3 | 0.422 | 0.0406 | 4.5 |
| 47 | 2.84 | 11.3 | 0.285 | 0.0419 | 1.6 |
| 48 | 2.89 | 11.3 | 0.313 | 0.0447 | 1.7 |
| 49 | 2.95 | 11.3 | 0.226 | 0.0478 | 1.0 |
| 50 | 3.00 | 11.3 | 0.201 | 0.0510 | 0.6 |
| 51 | 3.05 | 11.3 | 0.150 | 0.0523 | 0.3 |
| 52 | 3.10 | 11.3 | 0.350 | 0.0453 | 2.7 |
| 53 | 3.16 | 11.3 | 0.245 | 0.0478 | 1.5 |
| 54 | 3.23 | 11.3 | 0.254 | 0.0445 | 1.4 |
| 55 | 3.32 | 11.3 | 0.325 | 0.0487 | 1.8 |
| 56 | 3.41 | 11.2 | 0.430 | 0.0489 | 4.2 |
| 57 | 3.52 | 11.2 | 0.396 | 0.0462 | 2.4 |
| 58 | 3.63 | 11.2 | 0.415 | 0.0472 | 3.9 |
| 59 | 3.73 | 11.2 | 0.749 | 0.0442 | 14.1 |
| 60 | 3.81 | 11.2 | 0.314 | 0.0490 | 2.1 |
| 61 | 3.88 | 11.2 | 0.220 | 0.0609 | 0.6 |
| 62 | 3.94 | 11.2 | 0.221 | 0.0571 | 0.7 |
| 63 | 3.99 | 11.1 | 0.178 | 0.0586 | 0.6 |
| 64 | 4.08 | 11.1 | 0.193 | 0.0531 | 0.5 |
| 65 | 4.23 | 11.1 | 0.811 | 0.0684 | 9.1 |
| 66 | 4.49 | 11.0 | 0.848 | 0.0659 | 15.7 |
| 67 | 4.76 | 11.0 | 0.447 | 0.0841 | 2.2 |
| 68 | 4.87 | 11.0 | 0.423 | 0.0775 | 1.7 |
| 69 | 5.00 | 10.9 | 0.375 | 0.0703 | 1.8 |
| 70 | 5.15 | 10.9 | 0.802 | 0.0610 | 8.7 |
| 71 | 5.24 | 10.9 | 0.300 | 0.0603 | 1.1 |
| 72 | 5.31 | 10.9 | 0.470 | 0.0575 | 2.6 |
| 73 | 5.41 | 10.8 | 0.382 | 0.0387 | 2.6 |
| 74 | 5.46 | 10.8 | 0.404 | 0.0408 | 2.9 |
| 75 | 5.61 | 10.8 | 0.160 | 0.0435 | 0.5 |
| 76 | 5.64 | 10.8 | 0.113 | 0.0373 | 0.3 |
| 77 | 5.67 | 10.8 | 0.083 | 0.0497 | 0.1 |
| 78 | 5.70 | 10.8 | 0.128 | 0.0452 | 0.3 |
| 79 | 5.72 | 10.8 | 0.102 | 0.0418 | 0.2 |
| 80 | 5.75 | 10.7 | 0.132 | 0.0369 | 0.3 |
| 81 | 5.79 | 10.7 | 0.117 | 0.0353 | 0.3 |
| 82 | 5.83 | 10.7 | 0.169 | 0.0368 | 0.6 |
| 83 | 5.87 | 10.7 | 0.150 | 0.0395 | 0.6 |
| 84 | 5.90 | 10.7 | 0.097 | 0.0378 | 0.3 |
| 85 | 5.94 | 10.7 | 0.173 | 0.0352 | 0.9 |
| 86 | 5.99 | 10.7 | 0.133 | 0.0363 | 0.7 |
| 87 | 6.05 | 10.7 | 0.116 | 0.0296 | 0.4 |
| 88 | 6.10 | 10.7 | 0.048 | 0.0427 | 0.1 |
| 89 | 6.15 | 10.6 | 0.083 | 0.0438 | 0.1 |
| 90 | 6.19 | 10.6 | 0.142 | 0.0405 | 0.7 |
| 91 | 6.23 | 10.6 | 0.190 | 0.0370 | 0.7 |
| 92 | 6.28 | 10.6 | 0.338 | 0.0350 | 2.4 |
| 93 | 6.33 | 10.6 | 0.341 | 0.0401 | 2.2 |
| 94 | 6.43 | 10.6 | 0.217 | 0.0490 | 0.7 |
| 95 | 6.49 | 10.5 | 0.338 | 0.0581 | 2.1 |
| 96 | 6.73 | 10.5 | 0.065 | 0.0782 | 0.1 |
| 97 | 8.09 | 10.0 | 0.335 | 0.0889 | 0.9 |
| 98 | 8.25 | 10.0 | 0.609 | 0.1209 | 1.8 |
| 99 | 8.49 | 9.9 | 0.495 | 0.0897 | 2.9 |
| 100 | 8.87 | 9.8 | 0.506 | 0.0642 | 2.9 |
| 101 | 9.03 | 9.7 | 0.305 | 0.0653 | 0.9 |
| 102 | 9.11 | 9.7 | 0.227 | 0.0619 | 0.5 |
| 103 | 9.17 | 9.7 | 0.375 | 0.0791 | 1.2 |
| 104 | 9.25 | 9.6 | 0.300 | 0.0627 | 1.0 |
| 105 | 9.37 | 9.6 | 0.193 | 0.0842 | 0.3 |
| 106 | 9.62 | 9.5 | 0.350 | 0.0497 | 1.4 |
| 107 | 9.73 | 9.5 | 0.131 | 0.0476 | 0.3 |
| 108 | 9.79 | 9.4 | 0.091 | 0.0400 | 0.1 |
| 109 | 9.86 | 9.4 | 0.165 | 0.0330 | 0.5 |
| 110 | 9.99 | 9.4 | 0.087 | 0.0290 | 0.2 |
| 111 | 10.17 | 9.3 | 0.243 | 0.0296 | 1.7 |
| 112 | 10.26 | 9.3 | 0.367 | 0.0217 | 4.6 |
| 113 | 10.43 | 9.2 | 0.107 | 0.0529 | 0.1 |
| 114 | 10.45 | 9.2 | 0.159 | 0.0498 | 0.3 |
| 115 | 10.66 | 9.1 | 0.420 | 0.0781 | 1.8 |
| 116 | 10.68 | 9.1 | 0.435 | 0.1006 | 1.1 |
| 117 | 10.72 | 9.1 | 0.285 | 0.0980 | 0.6 |
| 118 | 10.75 | 9.1 | 0.322 | 0.0932 | 0.6 |
| 119 | 10.81 | 9.0 | 0.291 | 0.0674 | 0.8 |
| 120 | 10.99 | 9.0 | 0.496 | 0.0471 | 3.9 |

The heat capacity comes to 1.30 MJ/(m³ K), and the last column to 0.680 W/(m K). The mean mode moves at 0.35 km/s and has a width of 0.044 THz, against a mean spacing between branches of 11.19/120 = 0.093 THz. Weighted by the particle conductivity, the median speed is 1.27 km/s, the median lifetime 9.6 ps and the median mean free path 8.6 nm.

### The conductivity

Conductivities are in W/(m K). x, y and z are the Cartesian axes in which the conventional cell's unit vectors are a = (1.000, 0.000, 0.000), b = (0.203, 0.979, 0.000), c = (0.126, 0.216, 0.968).

| T (K) | xx | yy | zz | yz | xz | xy | Mean as particles | Mean between branches | Mean in total | Width ÷ frequency, capped at 100%, mean by heat capacity |
| --- | --- | --- | --- | --- | --- | --- | --- | --- | --- | --- |
| 50 | 6.294 | 2.857 | 2.627 | −0.113 | −0.172 | −0.143 | 3.871 | 0.055 | 3.926 | 0.2% |
| 100 | 3.603 | 1.315 | 1.277 | −0.073 | −0.074 | −0.062 | 1.953 | 0.112 | 2.065 | 0.5% |
| 150 | 2.636 | 0.884 | 0.887 | −0.058 | −0.049 | −0.040 | 1.327 | 0.142 | 1.469 | 0.7% |
| 200 | 2.116 | 0.681 | 0.703 | −0.050 | −0.036 | −0.029 | 1.007 | 0.159 | 1.167 | 0.9% |
| 300 | 1.557 | 0.486 | 0.525 | −0.042 | −0.024 | −0.019 | 0.680 | 0.176 | 0.856 | 1.3% |
| 400 | 1.259 | 0.393 | 0.440 | −0.038 | −0.018 | −0.014 | 0.513 | 0.184 | 0.697 | 1.7% |
| 500 | 1.072 | 0.338 | 0.390 | −0.036 | −0.014 | −0.012 | 0.412 | 0.188 | 0.600 | 2.1% |
| 600 | 0.943 | 0.303 | 0.359 | −0.035 | −0.012 | −0.010 | 0.344 | 0.191 | 0.535 | 2.5% |
| 750 | 0.810 | 0.269 | 0.328 | −0.034 | −0.009 | −0.008 | 0.275 | 0.194 | 0.469 | 3.1% |
| 900 | 0.719 | 0.247 | 0.309 | −0.033 | −0.008 | −0.006 | 0.230 | 0.195 | 0.425 | 3.7% |

At 300 K the principal values are 0.459, 0.552 and 1.56, and the terms between branches give 21% of the mean. From 300 to 600 K the mean goes as T to the power −0.68, where particles with a classical heat capacity would give −1. The value at 50 K hangs on few modes, and is the least sure.

With the heat capacity C, the mean conductivity gives the diffusivity κ/C, which sets how fast a change of temperature spreads, and the effusivity √(κC), which sets how much heat a surface takes up.

| T (K) | κ (W/(m K)) | C (MJ/(m³ K)) | Diffusivity (mm²/s) | Effusivity (W √s/(m² K)) |
| --- | --- | --- | --- | --- |
| 100 | 2.06 | 0.925 | 2.23 | 1380 |
| 300 | 0.856 | 1.30 | 0.659 | 1050 |
| 600 | 0.535 | 1.36 | 0.393 | 850 |

### Which phonons carry it

| Frequency (THz) | Particle conductivity at 300 K (mW/(m K)) |
| --- | --- |
| 0.00 to 0.56 | 104.2 |
| 0.56 to 1.12 | 228.7 |
| 1.12 to 1.68 | 126.5 |
| 1.68 to 2.24 | 50.2 |
| 2.24 to 2.80 | 34.9 |
| 2.80 to 3.36 | 13.4 |
| 3.36 to 3.92 | 26.7 |
| 3.92 to 4.48 | 11.4 |
| 4.48 to 5.04 | 27.4 |
| 5.04 to 5.60 | 11.6 |
| 5.60 to 6.16 | 5.6 |
| 6.16 to 6.72 | 9.0 |
| 6.72 to 7.28 | 0.0 |
| 7.28 to 7.84 | 0.0 |
| 7.84 to 8.40 | 2.8 |
| 8.40 to 8.96 | 5.5 |
| 8.96 to 9.52 | 4.1 |
| 9.52 to 10.08 | 2.5 |
| 10.08 to 10.64 | 8.0 |
| 10.64 to 11.20 | 7.5 |

| Mean free path up to (nm) | Share of the particle conductivity |
| --- | --- |
| 0.48 | 0.4% |
| 0.96 | 3.0% |
| 1.9 | 11.1% |
| 3.9 | 25.1% |
| 7.7 | 46.9% |
| 15 | 59.4% |
| 31 | 69.0% |
| 62 | 82.7% |
| 124 | 92.5% |

Walls a distance L apart add a rate of about v/L to each mode. This is the mean conductivity with them, taking the terms between branches as unchanged, beside that of an isotopically pure crystal.

| T (K) | Large crystal | L = 10 nm | L = 30 nm | L = 100 nm | L = 1,000 nm | No isotopes |
| --- | --- | --- | --- | --- | --- | --- |
| 100 | 2.06 | 0.618 | 0.963 | 1.36 | 1.90 | 2.09 |
| 300 | 0.856 | 0.504 | 0.626 | 0.736 | 0.837 | 0.861 |
| 600 | 0.535 | 0.399 | 0.454 | 0.498 | 0.530 | 0.536 |

### Convergence

At 300 K, as means over directions in W/(m K):

| Run | Wave vectors | Range of the constants (Å) | As particles | Between branches | Total |
| --- | --- | --- | --- | --- | --- |
| Main | 126 | 6.77 | 0.680 | 0.176 | 0.856 |
| Coarser mesh | 40 | 6.77 | 0.564 | 0.171 | 0.735 |
| Coarser mesh and shorter range | 40 | 5.53 | 0.665 | 0.168 | 0.833 |

The bar below also uses the test against r²SCAN+rVV10 that was made for the thermal expansion, in which the potential's harmonic forces were 1.00 times DFT's, and its anharmonic ones 1.01 times.

The runs' differences give an error bar on the mean at 300 K. Where the finer mesh gives more, what a mesh misses is taken to go as its spacing. The particle part goes as the harmonic constants to the power 3.5, over the square of the cubic ones, and the coherence roughly as the root of the harmonic ones. Scaling each set to match DFT's forces gives the last two rows.

| Source | Arithmetic | Change (W/(m K)) |
| --- | --- | --- |
| Mesh, carried on to an endless one | (0.856 − 0.735)/(∛(126/40) − 1) | 0.260 |
| Range of the constants | 0.833 − 0.735 | 0.098 |
| The potential against DFT, in the particle part | 0.680 × (1.01²/1.00^3.5 − 1) | 0.014 |
| The potential against DFT, in the coherence | 0.176 × (1/√1.00 − 1) | 0.000 |

The root of the sum of their squares is 0.278 W/(m K).

A finite mesh misses the longest sound waves, and relaxation times treat collisions that keep the crystal momentum as if they resisted the flow. Both tend to make the value too low, and leaving out four-phonon scattering and defects makes it too high.

## The polymorph's values

| T (K) | Mean over directions (W/(m K)) | Share from coherence between branches | Spread among orderings |
| --- | --- | --- | --- |
| 100 | 2.84 | 2% | 0.34 |
| 200 | 1.57 | 6% | 0.17 |
| 300 | 1.12 | 10% | 0.11 |
| 600 | 0.648 | 21% | 0.049 |
| 900 | 0.492 | 31% | 0.029 |

At 300 K the mean is 1.1 ± 0.3 W/(m K). That bar is the mean's alone, and covers the mesh and the range of the third-order constants, and the potential's difference from DFT. It doesn't cover the harmonic supercell's size, four-phonon scattering, the shift of frequencies with temperature or defects, which may matter more.

At 300 K ordering F1-1 conducts 0.518, 2.30 and 0.700 W/(m K) along its conventional axes a, b and c. Half of its particle part comes from mean free paths under 8.2 nm, and grains of 30 nm would bring the average over the orderings down to 0.797 W/(m K).

The error bar is the weighted mean of the orderings' own, which are 0.245 for ordering F1-1 and 0.278 for ordering F1-3. In ordering F1-3 a coarser mesh changes the value at 300 K by −14%, so it isn't converged to better than that. For Cs in ordering F1-1 41% of the rms force isn't harmonic at 600 K, so that element's motion is rough from there. No separate long-range electric term is added to the phonons, so the splitting of longitudinal from transverse optical modes is missing at Γ and rough near it. The values are for a perfect crystal, and assume that the phase survives at each temperature.


